# The statistical mechanics of Na4MnSiPt2Pb4CSeF36 (part 2 of 2)

The nominal charges in Na4MnSiPt2Pb4CSeF36 are Na +1, Mn +4, Si +4, Pt +4, Pb +2, C +4, Se +4 and F -1. This works out the orderings within each of its polymorphs, which polymorph is lowest at each temperature, and whether it would split into other compounds. These energies come from a learned interatomic potential, not from DFT, and are for static structures at zero pressure. Heights are in meV per atom above the lowest state that the search found. A structure is given by its space group, its conventional cell in Å and degrees, and one atom of each site, with its Wyckoff position and fractional coordinates. Wave vectors and meshes refer to the primitive cell that was calculated, which isn't always the one printed. An atom's neighbours are those within 1.2 times the distance of its nearest, with each distance scaled by the two atoms' covalent radii, and any within the sum of those radii.

## Framework F4

At 900 K, kT = 0.07756 eV. For F4, the 10 largest terms g exp(−ΔE/kT), with ΔE in eV for the cell of 50 atoms above its lowest ordering, and g the number of arrangements that an ordering stands for:
1 × exp(−0.0000/0.07756) = 1
1 × exp(−0.1371/0.07756) = 0.1707
1 × exp(−0.1950/0.07756) = 0.08092
1 × exp(−0.2350/0.07756) = 0.04828
1 × exp(−0.2635/0.07756) = 0.03346
1 × exp(−0.2661/0.07756) = 0.03235
1 × exp(−0.2757/0.07756) = 0.02859
1 × exp(−0.3554/0.07756) = 0.01023
1 × exp(−0.3642/0.07756) = 0.009126
1 × exp(−0.3923/0.07756) = 0.006352
The other 350 orderings add 0.02164.
Z = 1.442, so F = −kT ln Z = -0.0284 eV for the cell, or -0.57 meV/atom. The mean ΔE is 0.0658 eV, so S = ln Z + ⟨ΔE⟩/kT = 0.366 + 0.849 = 1.214 k for the cell, against ln 360 = 5.886 k for a random arrangement.

For F4 against temperature: the mean energy and the free energy of the arrangements (meV/atom above the lowest state, without vibrations), their entropy and heat capacity (k per atom), the lowest ordering's share, and the Warren–Cowley parameters of nearest shared sites (C-Si, C-Mn, C-Se, C-Pt, Si-Mn, Si-Se, Si-Pt, Mn-Se, Mn-Pt, Se-Pt), which are negative where unlike neighbours are commoner than by chance. Where the atoms' sizes differ much, that shell can miss the longer bonds, and since the parameters are normalised by the overall composition they can then pass their usual bounds. An ordering's symmetry copies count as arrangements here. A random arrangement's entropy is 0.118 k per atom.
100 K: E +38.4, F +38.4, S 0.000, C 0.000, lowest 100%, α 1.00 1.00 -5.00 1.00 1.00 1.00 -2.00 1.00 1.00 -2.00; 100% has left the framework
200 K: E +38.4, F +38.4, S 0.000, C 0.000, lowest 100%, α 1.00 1.00 -5.00 1.00 1.00 1.00 -2.00 1.00 1.00 -2.00; 100% has left the framework
300 K: E +38.4, F +38.4, S 0.001, C 0.004, lowest 99%, α 1.00 1.00 -5.00 1.00 1.00 1.00 -2.00 0.97 1.00 -1.99; 100% has left the framework
450 K: E +38.5, F +38.4, S 0.004, C 0.015, lowest 96%, α 0.99 1.00 -4.97 0.99 0.96 0.99 -1.98 0.83 0.99 -1.91; 100% has left the framework
600 K: E +38.8, F +38.3, S 0.010, C 0.027, lowest 89%, α 0.93 0.99 -4.87 0.97 0.84 0.97 -1.91 0.62 0.97 -1.76; 100% has left the framework
750 K: E +39.2, F +38.1, S 0.017, C 0.036, lowest 79%, α 0.82 0.98 -4.67 0.93 0.68 0.91 -1.79 0.43 0.92 -1.60; 100% has left the framework
900 K: E +39.7, F +37.8, S 0.024, C 0.040, lowest 69%, α 0.68 0.95 -4.40 0.88 0.50 0.82 -1.66 0.28 0.85 -1.43; 100% has left the framework
1050 K: E +40.3, F +37.5, S 0.031, C 0.041, lowest 60%, α 0.53 0.92 -4.12 0.83 0.34 0.72 -1.53 0.19 0.78 -1.29; 100% has left the framework
1200 K: E +40.8, F +37.1, S 0.036, C 0.041, lowest 52%, α 0.39 0.88 -3.85 0.79 0.20 0.61 -1.41 0.14 0.70 -1.16; 100% has left the framework
1500 K: E +41.8, F +36.0, S 0.045, C 0.040, lowest 39%, α 0.16 0.79 -3.37 0.70 0.01 0.41 -1.20 0.11 0.57 -0.97; 100% has left the framework
1800 K: E +42.9, F +34.7, S 0.052, C 0.042, lowest 31%, α -0.01 0.70 -2.97 0.62 -0.10 0.24 -1.05 0.11 0.47 -0.84; 99% has left the framework

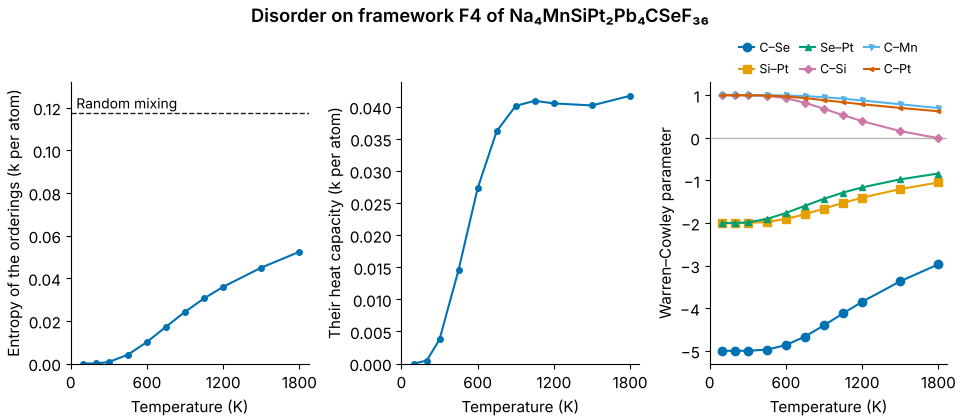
The orderings of framework F4 in equilibrium, without vibrations. Their entropy is 0.001 k per atom at 300 K and 0.024 at 900 K, against 0.118 for random mixing. A negative Warren–Cowley parameter means that unlike neighbours are commoner than by chance (the 6 largest of 10 pairs are shown); up to 100% of the weight is on orderings that left the framework.

The lowest ordering of F4:
P1; a 5.501, b 9.332, c 15.185, α 95.0, β 96.0, γ 96.4
Na 0.128 0.132 0.070
Na 0.617 0.223 0.920
Na 0.570 0.294 0.565
Na 0.977 0.597 0.595
Mn 0.888 0.924 0.838
Si 0.092 0.463 0.984
Pt 0.104 0.234 0.730
Pt 0.905 0.888 0.480
Pb 0.499 0.863 0.044
Pb 0.412 0.981 0.313
Pb 0.471 0.920 0.637
Pb 0.529 0.573 0.778
C 0.687 0.590 0.244
Se 0.001 0.260 0.401
F 0.231 0.565 0.917
F 0.932 0.328 0.027
F 0.308 0.357 0.979
F 0.827 0.500 0.938
F 0.159 0.569 0.073
F 0.994 0.399 0.339
F 0.146 0.172 0.308
F 0.669 0.193 0.332
F 0.447 0.072 0.001
F 0.871 0.944 0.093
F 0.628 0.467 0.194
F 0.924 0.630 0.248
F 0.397 0.002 0.171
F 0.622 0.576 0.324
F 0.299 0.338 0.450
F 0.872 0.378 0.485
F 0.822 0.878 0.353
F 0.565 0.690 0.208
F 0.712 0.051 0.487
F 0.203 0.012 0.466
F 0.087 0.725 0.477
F 0.617 0.767 0.502
F 0.794 0.174 0.658
F 0.994 0.901 0.607
F 0.814 0.786 0.742
F 0.649 0.498 0.650
F 0.311 0.711 0.685
F 0.280 0.167 0.633
F 0.130 0.423 0.690
F 0.935 0.065 0.925
F 0.934 0.303 0.825
F 0.624 0.007 0.789
F 0.100 0.038 0.770
F 0.692 0.814 0.897
F 0.417 0.297 0.799
F 0.148 0.845 0.876
Na has 5 or 6 F at 2.15–2.50 Å; Mn has 6 F at 1.74–1.94 Å; Si has 5 F at 1.59–1.68 Å; Pt has 6 F at 1.91–1.97 Å; Pb has 3 to 5 F at 2.13–2.65 Å (uncounted ones from 2.60); Se has 4 F at 1.67–1.87 Å; C has 4 F at 1.31–1.33 Å.
Volume 15.33 Å³/atom. Energy +38.4 meV/atom.

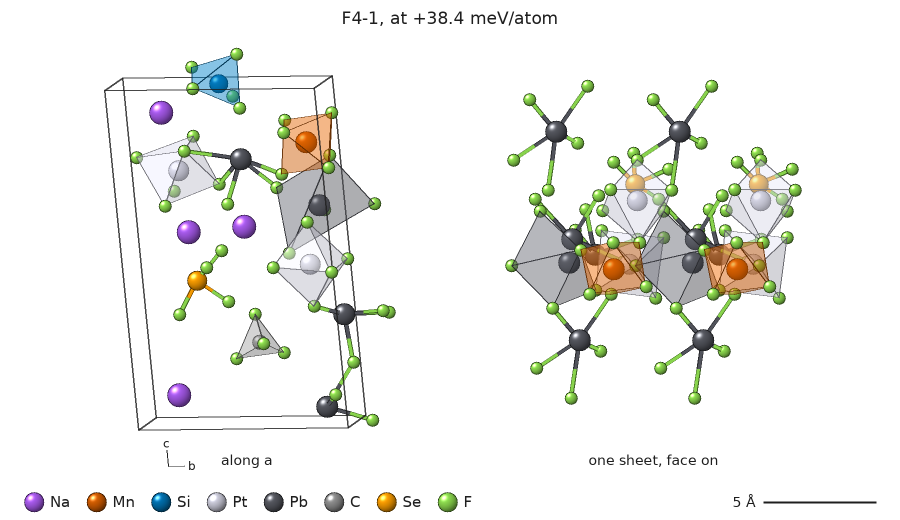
F4-1, at +38.4 meV/atom, seen along a (left) and as one sheet, face on (right), with its conventional cell outlined. Polyhedra are drawn round Mn, Si, Pt, Pb and C where four to nine neighbours enclose it, and the bonds of Na are left out.

The special quasirandom structure of F4, relaxed:
P1; a 5.297, b 8.860, c 16.358, α 81.7, β 87.2, γ 84.4
Na 0.879 0.100 0.854
Na 0.486 0.220 0.055
Na 0.485 0.257 0.479
Na 0.941 0.505 0.461
Mn 0.075 0.617 0.752
Si 0.967 0.459 0.930
Pt 0.037 0.266 0.281
Pt 0.882 0.279 0.650
Pb 0.504 0.847 0.961
Pb 0.493 0.946 0.700
Pb 0.563 0.950 0.347
Pb 0.520 0.552 0.292
C 0.143 0.798 0.516
Se 0.086 0.916 0.168
F 0.715 0.462 0.988
F 0.155 0.334 0.986
F 0.906 0.332 0.874
F 0.105 0.600 0.954
F 0.841 0.593 0.846
F 0.932 0.456 0.708
F 0.608 0.217 0.726
F 0.096 0.136 0.724
F 0.593 0.079 0.957
F 0.139 0.938 0.926
F 0.271 0.486 0.819
F 0.837 0.749 0.696
F 0.633 0.920 0.823
F 0.298 0.631 0.671
F 0.672 0.408 0.571
F 0.154 0.326 0.570
F 0.809 0.114 0.595
F 0.194 0.776 0.787
F 0.564 0.005 0.472
F 0.095 0.876 0.442
F 0.960 0.707 0.537
F 0.146 0.895 0.570
F 0.343 0.232 0.345
F 0.361 0.716 0.513
F 0.280 0.780 0.275
F 0.332 0.490 0.411
F 0.720 0.692 0.376
F 0.838 0.326 0.378
F 0.089 0.478 0.249
F 0.920 0.004 0.085
F 0.231 0.208 0.187
F 0.377 0.960 0.105
F 0.982 0.053 0.314
F 0.135 0.747 0.130
F 0.738 0.290 0.218
F 0.790 0.844 0.210
Na has 4 to 6 F at 2.15–2.50 Å; Mn has 6 F at 1.73–1.93 Å; Si has 5 F at 1.60–1.79 Å; Pt has 6 F at 1.89–1.99 Å; Pb has 3 or 4 F at 2.10–2.59 Å (uncounted ones from 2.62); Se has 4 F at 1.69–1.85 Å; C has 4 F at 1.31–1.33 Å.
Volume 15.11 Å³/atom. Energy +66.2 meV/atom.

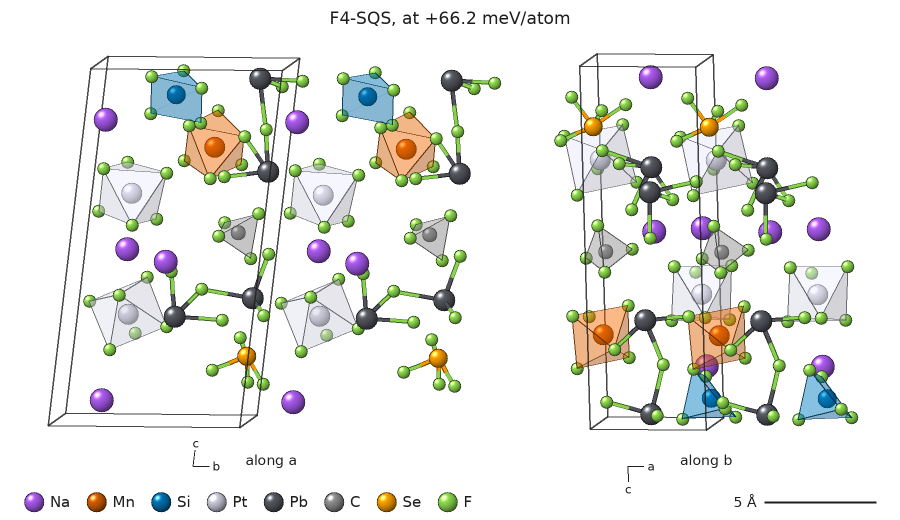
F4-SQS, at +66.2 meV/atom, seen along a (left) and along b (right), with its conventional cell outlined. Polyhedra are drawn round Mn, Si, Pt and C, and the bonds of Na are left out.

## Competing phases

461 phases of these elements were relaxed in the same potential. They are known or predicted structures, some with an element swapped. The lowest mixture of them with the composition Na4MnSiPt2Pb4CSeF36, by shares of the atoms, with formation energies in eV per atom:
0.1200 of NaMnF4 (P21/c), -2.8597
0.1000 of CF4 (C2/c), -1.9645
0.1200 of PbF2 (Pnma), -2.3051
0.0900 of Na2PtF6 (P321), -2.2027
0.2400 of PtPbF6 (R-3), -1.7869
0.0800 of PbSeF6 (P21/c), -1.9326
0.0700 of SeF6 (Pnma), -1.6886
The mixture's formation energy is -2.3205 and that of the lowest state of Na4MnSiPt2Pb4CSeF36 is -2.2869 eV per atom, so the crystal lies 33.6 meV/atom above the mixture at 0 K, without zero-point energy. A competing phase that the list lacks would raise that height.

Other phases, with the space group that each started in, its formation energy in eV per atom and its height in meV per atom above that mixture's plane:
SeF6 (C2/m) -1.688, 0
SeF6 (R-3) -1.688, +1
Na2PtF6 (P42/mnm) -2.201, +2
PbF2 (Fm-3m) -2.302, +3
PbF2 (Aea2) -2.302, +3
SeF4 (P212121) -1.703, +6
SeF4 (P212121) -1.702, +8
Pb3F7 (P-1) -2.226, +12
Na2MnF5 (C2/c) -2.907, +16
Na2MnF5 (P21/c) -2.906, +16
Pb7F17 (P1) -2.205, +17
NaSeF5 (Pnma) -2.092, +18
Mn2PbF8 (C2) -2.599, +18
Pb2F5 (Cmcm) -2.191, +18
SiPbF6 (R-3m) -3.067, +20
Na5Mn3F14 (Pna21) -2.883, +22
Pb3F8 (Pc) -2.156, +28
MnPbF6 (R-3m) -2.406, +30
Na2MnF6 (P42/mnm) -2.748, +32
NaMn2F7 (C2/c) -2.778, +32
PtPbF6 (R-3) -1.754, +33
SiPb2F8 (C2/m) -2.840, +33
NaMnF4 (P21/c) -2.827, +33
MnSe2F12 (P-1) -1.938, +39
Na3MnF6 (P21/c) -2.918, +42
NaMn3F10 (Fdd2) -2.745, +42
NaMnF4 (P4/n) -2.817, +43
Pb5F12 (P21/c) -2.184, +43
Mn3PbF10 (C2/c) -2.676, +44
Pb3F8 (P21/c) -2.136, +47
Na2PbF6 (P42/mnm) -2.465, +50
MnPbF6 (R-3) -2.381, +55
MnF3 (C2/c) -2.676, +58
MnF3 (P-1) -2.676, +58
Na2PbF6 (P321) -2.456, +59
PbF3 (C2/m) -2.077, +61
MnF3 (Pnma) -2.671, +63
PbF3 (P42/mcm) -2.075, +63
NaMn4F12 (Im-3) -2.779, +64
NaMn2F6 (P21/c) -2.870, +70
MnPbF4 (P21/c) -2.631, +71
Mn3PtF12 (P-1) -2.335, +74
SiPbF6 (Fm-3m) -3.009, +77
Na2PtF6 (P-3m1) -2.122, +81
Na3PbF7 (Cm) -2.542, +82
NaMn2F7 (Cc) -2.725, +84
Na2MnF6 (P-3m1) -2.690, +90
Mn2F5 (P-1) -2.800, +91
Na2Pb5F12 (C2/m) -2.384, +91
NaMn2F6 (P321) -2.849, +91
NaPbF3 (R3c) -2.536, +91
MnPtF6 (R-3) -1.993, +92
Na2MnF6 (P63mc) -2.688, +92
NaMn2F6 (C2/m) -2.847, +93
MnF3 (P4/mbm) -2.640, +94
MnSiF6 (R-3) -3.289, +95
NaMnF5 (P212121) -2.588, +97
PbF3 (Fm-3m) -2.041, +97
Na3Mn4F12 (Im-3) -2.919, +108
Na2MnF6 (Fm-3m) -2.672, +108
NaMnF5 (P212121) -2.573, +112
NaMnF5 (P-1) -2.571, +114
Na2SeF6 (P42/mnm) -2.215, +117
Mn2PbF6 (P-31m) -2.716, +118
Na3MnF7 (Cm) -2.721, +119
Mn2F5 (C2/c) -2.770, +120
NaPbF5 (C2/c) -2.223, +121
Mn3F7 (C2) -2.830, +123
NaMnF5 (Pmn21) -2.557, +128
NaMnF3 (Pnma) -2.975, +129
PbF3 (P-1) -2.003, +135
Na2MnF4 (Pbam) -2.970, +136
MnF2 (P42/mnm) -2.962, +138
MnF2 (Pbcn) -2.960, +140
NaMn2F9 (P-1) -2.472, +142
NaMnF3 (Imma) -2.960, +144
NaMnF3 (Pnna) -2.959, +145
Mn7F16 (R-3) -2.825, +148
NaF (Fm-3m) -2.959, +152
NaMnF3 (Cmcm) -2.952, +152
Na3MnF7 (P4/mbm) -2.688, +152
Na4PbF6 (Cmcm) -2.739, +153
Na2MnF4 (P4322) -2.953, +153
Na6MnF8 (Fm-3m) -2.952, +156
SiF4 (I-43m) -3.398, +157
Na3PtF6 (P21/c) -2.278, +163
Na2MnF4 (C2/c) -2.943, +163
Mn2F5 (C2/c) -2.727, +163
Na2Mn3F8 (C2/m) -2.934, +169
MnF2 (P4/nbm) -2.926, +174
Mn2F7 (P21) -2.427, +185
Mn2F7 (P21) -2.426, +186
NaMn2F9 (P1) -2.428, +186
Na2PtF4 (P21/c) -2.177, +187
PbF4 (I4/mmm) -1.835, +202
Mn2F7 (Imma) -2.409, +203
PbF4 (I41/amd) -1.833, +204
Mn2F7 (C2/c) -2.401, +211
NaPtF6 (R-3) -1.669, +236
PtF4 (Fdd2) -1.237, +239
MnF4 (I41/a) -2.265, +249
MnF4 (C2/c) -2.253, +262
MnF4 (P21/c) -2.249, +265
MnF4 (P42/mnm) -2.230, +285
PtF3 (R-3c) -1.099, +336
Na6MnF12 (R-3) -2.455, +344
Na2MnF8 (C2/m) -2.220, +352
Na6PbF12 (R-3) -2.306, +368
NaMnF6 (R-3) -2.132, +422
PtF5 (P21/c) -1.039, +464
MnF5 (Pbcm) -1.766, +603
MnF5 (P21) -1.759, +610
MnF5 (Pnma) -1.753, +616
PtF6 (Pnma) -0.905, +618
MnF5 (Cmce) -1.739, +630
SeF (P1) -1.025, +792
Pt (Fm-3m) 0.000, +831
Na4F3 (R-3m) -2.477, +845
NaF2 (C2/m) -1.730, +890
Pt (P63/mmc) 0.059, +890
MnF6 (R-3) -1.345, +919
MnF6 (Pnma) -1.345, +919
Pt (Im-3m) 0.090, +921
MnF6 (Im-3m) -1.315, +949
Pt5Se4 (P21/c) -0.305, +1044
NaF3 (P212121) -1.326, +1048
NaF3 (P212121) -1.318, +1056
PtSe (P42/m) -0.315, +1099
PtSe (P42/mmc) -0.292, +1121
Pt3Se4 (R-3m) -0.327, +1170
Pt7Pb (Fm-3m) -0.012, +1170
PtSe (R-3m) -0.241, +1173
Pt2Se3 (R-3m) -0.355, +1175
PtSe2 (P-3m1) -0.418, +1190
MnPt8 (I4/mmm) -0.205, +1203
NaPt7 (Fm-3m) -0.063, +1237
MnPt7 (Fm-3m) -0.233, +1247
Pt5Pb (Cccm) 0.062, +1361
MnPt5 (Cmmm) -0.302, +1394
NaPt4Se8 (R-3m) -0.440, +1396
NaPt2Se3 (P63mc) -0.604, +1435
NaPt2Se3 (R-3m) -0.597, +1442
Pt3Pb (Pm-3m) -0.080, +1453
Pt2PbSe3 (P-3m1) -0.385, +1497
Na3SeF (Pm-3m) -1.918, +1560
Pt16Pb7 (I-42m) -0.049, +1637
F2 (C2/c) 0.000, +1637
F2 (Cmce) 0.001, +1638
F2 (C2/m) 0.002, +1639
MnPt3 (Pm-3m) -0.455, +1674
Pt3Pb2Se2 (Cmcm) -0.287, +1680
Pt2Pb (Fd-3m) -0.069, +1698
MnPt3 (I4/mmm) -0.419, +1710
NaPt8Pb3 (R3m) -0.132, +1715
Pt3Pb2Se2 (R-3m) -0.240, +1726
MnPt2Se6 (C2/m) -0.451, +1734
NaPt4Pb (F-43m) -0.186, +1739
MnPt3 (P63/mmc) -0.385, +1744
PtPbSe (P213) -0.384, +1772
PtPbSe (Pca21) -0.382, +1774
Na3Pt8Pb (R3m) -0.216, +1787
NaPt2 (Fd-3m) -0.248, +1834
Na2PtSe2 (Cmc21) -0.912, +1886
Na2PtSe2 (Immm) -0.898, +1901
Mn3Pt7 (C2/m) -0.466, +1923
Se (P3221) 0.000, +1996
Se (P3121) 0.000, +1996
Se (P21/c) 0.020, +2016
PtPb (P63/mmc) -0.190, +2046
MnPt2 (Pnma) -0.483, +2079
Mn11Pt21 (P4/mmm) -0.501, +2115
NaSe3 (C2/c) -0.515, +2129
Na2Se5 (Pnma) -0.583, +2153
MnPt2 (Immm) -0.404, +2158
NaSe3 (C2) -0.478, +2166
NaSe2 (I-42d) -0.683, +2177
Na2Se5 (P212121) -0.537, +2199
PbSe2 (I4/mcm) -0.332, +2212
Na2Se3 (Pnma) -0.814, +2218
Mn3Pt5 (Cmmm) -0.524, +2254
Na2Se3 (Cmc21) -0.776, +2256
Pt3Pb4 (R-3m) -0.144, +2292
NaSe (P63/mmc) -0.998, +2292
NaSe (P-62m) -0.989, +2302
PbSe (Fm-3m) -0.516, +2303
PbSe (Cmcm) -0.497, +2321
NaPb5Se6 (C2/m) -0.572, +2326
NaPb4Se5 (Immm) -0.583, +2330
SiPt5Pb (P4/mmm) -0.345, +2372
Pt2Pb3 (P63/mmc) -0.144, +2373
Na4PbSe4 (P-421c) -0.955, +2374
Pt2Pb3 (Pnma) -0.119, +2397
Si2Pt9 (Pnma) -0.318, +2403
Na2Se (Fm-3m) -1.264, +2458
Na5Se3 (I4/mcm) -1.149, +2465
Na2Se (P21/c) -1.232, +2490
Na2Se (Pnma) -1.232, +2490
MnSiPt5 (P4/mmm) -0.535, +2522
Na6MnSe4 (P63mc) -1.227, +2548
NaPt (P63/mmc) -0.142, +2566
PtPb2 (Fm-3m) -0.124, +2580
Na2MnSe3 (C2/m) -0.939, +2592
PtPb2 (I4/mcm) -0.106, +2598
PtPb2 (Pnnm) -0.099, +2605
Na2MnPt3 (P63/mmc) -0.307, +2641
Na3MnSe3 (P21/c) -1.035, +2646
Na2MnSe2 (Ibam) -1.159, +2678
NaMnSe2 (R-3m) -0.968, +2683
Na3Mn2Se4 (C2/c) -1.050, +2705
Na2Mn3Se6 (C2/m) -0.851, +2715
NaMn2Se4 (Pm) -0.785, +2732
MnSe2 (P-3m1) -0.605, +2734
NaMn3Se6 (P-3m1) -0.730, +2734
NaMn4Se8 (R-3m) -0.688, +2747
Si2Pt7Pb (I4/mmm) -0.441, +2749
Pt2Pb5 (C2/c) -0.081, +2757
NaPtPb (Fmmm) -0.259, +2760
Na2Mn2Se3 (C2/c) -1.122, +2764
MnSe2 (R-3m) -0.572, +2767
Na2Pt3Pb5 (Cmc21) -0.200, +2786
NaMn2Se3 (P-3m1) -0.977, +2793
MnSe2 (C2/m) -0.525, +2814
NaPtPb (Pnma) -0.202, +2816
MnSi2Pt7 (I4/mmm) -0.585, +2844
MnPt (P4/mmm) -0.578, +2850
NaMn5Se8 (Cm) -0.770, +2850
PtPb3 (Cmcm) -0.080, +2858
Na4Pt3 (P6/mmm) -0.109, +2867
Mn5Se8 (C2/m) -0.676, +2869
MnPt (Pmma) -0.553, +2874
MnPt (Pm-3m) -0.548, +2880
Mn2Se3 (C2/m) -0.708, +2900
Mn2Se3 (P-1) -0.702, +2905
Na2Mn3Se4 (Ibam) -1.007, +2907
Mn2Se3 (R-3) -0.699, +2908
Mn2Se3 (P-31c) -0.699, +2908
NaPtPb2 (Cmcm) -0.241, +2934
SiPt3 (C2/m) -0.485, +2944
SiPt3 (Pnma) -0.480, +2949
Mn3Se4 (C2/m) -0.764, +2959
Mn3Se4 (Fd-3m) -0.754, +2968
PtPb4 (P4/nbm) -0.102, +2977
PtPb4 (Ccce) -0.088, +2991
SiPt3 (P4/mbm) -0.437, +2993
Na3Pt2Pb2 (R-3m) -0.232, +3011
Na4SiSe4 (P-43n) -1.143, +3030
Na4SiSe4 (Pnma) -1.134, +3038
Na4SiSe4 (P-421c) -1.132, +3040
MnSe (Fm-3m) -0.949, +3061
MnSe (P63mc) -0.941, +3070
MnSe (P63/mmc) -0.938, +3072
MnSe (F-43m) -0.937, +3073
Na3SiSe4 (P21/c) -1.029, +3092
Na6Si2Se7 (C2/c) -1.097, +3166
Na2SiSe4 (C2/m) -0.805, +3249
SiPb2Se4 (P21/c) -0.534, +3251
Na2PtC2 (P-3m1) -0.038, +3272
C (P63/mmc) 0.000, +3274
C (R-3m) 0.000, +3274
C (Fmmm) 0.002, +3275
Na2Pt (I4/mcm) -0.052, +3282
C (R-3m) 0.016, +3289
NaC64 (P63/mmc) 0.000, +3294
Na2Pt (P6/mmm) -0.036, +3298
Na3SiSe3 (P21/c) -1.112, +3312
Si5Pt12 (P4/n) -0.562, +3326
NaC18 (P-62m) 0.005, +3347
Si5Pt12 (I4/m) -0.538, +3350
Na4Si2PbSe6 (C2) -0.984, +3355
NaSi2Pt5 (Immm) -0.542, +3356
Na2SiPt3 (R-3m) -0.454, +3360
Na9Si4PbSe12 (C2) -1.002, +3373
Na2SiSe3 (P21/c) -1.019, +3378
NaC12 (Cmcm) 0.007, +3382
NaC12 (P6/mmm) 0.008, +3383
NaC8 (P6/mmm) 0.018, +3437
NaC8 (Fddd) 0.019, +3438
NaC6 (P6/mmm) 0.023, +3484
Na4Si2Se5 (P-1) -1.055, +3561
SiPt2 (I4/mmm) -0.655, +3640
Pb (Fm-3m) 0.000, +3641
Pb (P63/mmc) 0.005, +3645
Pb (P63/mmc) 0.009, +3649
Mn2SiSe4 (Pnma) -0.799, +3666
SiPt2 (P-62m) -0.614, +3682
NaPb7 (Fm-3m) -0.063, +3696
NaPb8 (I4/mmm) -0.047, +3699
Na2Pb13 (P-1) -0.055, +3711
NaPb5 (C2/m) -0.078, +3720
Na4SiPt3 (R32) -0.284, +3723
Na3Pb13 (P4/mmm) -0.095, +3723
Na3Pb13 (Amm2) -0.079, +3738
Na5Pb24 (I-43m) -0.064, +3740
NaPb4 (P-1) -0.088, +3741
NaPb3 (Pm-3m) -0.132, +3744
NaPb3 (I4/mmm) -0.125, +3752
Na3Si5Pt10 (R32) -0.590, +3754
Na2Si2Se5 (Cmcm) -0.865, +3758
Na2Pb7 (P-31m) -0.085, +3766
Na3Pb8 (C2/m) -0.130, +3768
Na2Pb5 (Cmmm) -0.137, +3773
Na3Pb7 (C2/m) -0.140, +3783
NaPb2 (P-3m1) -0.147, +3808
Na4Pt (Ibam) -0.013, +3821
Na3Pb5 (Cmmm) -0.158, +3837
Na2Pb3 (C2/c) -0.159, +3860
NaPb2 (P63/mmc) -0.096, +3860
Na3Pb4 (Immm) -0.166, +3880
Na4Pb5 (C2/m) -0.177, +3883
NaPb (I41/acd) -0.220, +3893
NaPb (C2/c) -0.207, +3906
NaPb (P21/c) -0.200, +3912
NaPb (Pm-3m) -0.165, +3948
Na5Pb4 (C2/m) -0.189, +3976
Na2SiPt2 (C2/c) -0.427, +3984
Na6Pb5 (Cmmm) -0.169, +3987
Na4Pb3 (C2/m) -0.180, +4000
NaC (I41/acd) 0.075, +4004
NaC (Immm) 0.076, +4005
Mn3Si2Se6 (P-31c) -0.763, +4010
Na2Si7Pt12 (P-3) -0.642, +4011
Na2Si7Pt12 (P-6) -0.634, +4020
Na7Pb5 (C2/m) -0.163, +4028
Na5Pb3 (I-4m2) -0.170, +4060
Na2Pb (Cmcm) -0.195, +4076
NaSiSe2 (P-1) -0.873, +4078
MnSiPt2 (Cmcm) -0.644, +4084
Na2Pb (P-3m1) -0.182, +4088
Na9Pb4 (P63/mmc) -0.199, +4095
Na7Pb3 (P21/m) -0.195, +4106
Na5Pb2 (R-3m) -0.195, +4120
Na8Pb3 (R-3m) -0.196, +4131
Na7Pb3 (C2/m) -0.166, +4136
Na3Pb (Fm-3m) -0.181, +4167
Na15Pb4 (I-43d) -0.185, +4201
Na7Pb2 (P-3m1) -0.171, +4204
Na4Pb (I4/m) -0.151, +4245
Na13Pb3 (Amm2) -0.110, +4298
NaSi2Pt3 (Imm2) -0.617, +4304
NaSi4Pt6 (P-6m2) -0.640, +4312
Na5Pb (C2/m) -0.105, +4322
Na6Pb (R-3m) -0.091, +4359
Si2Pt3 (Pnma) -0.615, +4374
Na13Pb2 (P-1) -0.078, +4381
Si2Pt3 (Cmcm) -0.606, +4383
Na7Pb (R-3m) -0.078, +4389
Na8Pb (I4/mmm) -0.057, +4423
Mn3Pt (I4/mmm) -0.297, +4429
Mn3Pt (Pm-3m) -0.286, +4440
Mn3Pt (Pm-3n) -0.241, +4485
Na15Pb (P-6m2) -0.025, +4501
SiSe2 (P21/c) -0.527, +4545
MnPb2 (I4/mcm) 0.119, +4554
SiSe2 (Ibam) -0.516, +4557
Na4Si3Pt4 (C2/c) -0.463, +4568
SiSe2 (I4/mcm) -0.502, +4571
Na (Im-3m) 0.000, +4585
Na (I-43d) 0.000, +4585
Na (P63/mmc) 0.000, +4585
NaSi3Pt4 (P4/mmm) -0.602, +4596
Si5Pt6 (P21/m) -0.661, +4895
Mn3C2 (Pnma) 0.016, +4940
Mn3C2 (Cmcm) 0.044, +4968
NaSiPt (Pnma) -0.477, +5070
Mn2C (Pnnm) -0.035, +5072
Mn2C (Pbcn) -0.032, +5075
Na3Si4Pt4 (I-43m) -0.552, +5083
Mn3PbC (Pm-3m) 0.096, +5094
Mn2C (P-3m1) 0.033, +5140
Mn2C (P63/mmc) 0.046, +5153
Mn7C3 (Pnma) -0.046, +5153
Mn5C2 (C2/c) -0.053, +5186
NaSi2Pt2 (P4/nmm) -0.542, +5197
NaSi4Pt4 (I4) -0.635, +5233
Mn3C (Pnma) -0.056, +5280
Mn3C (P6322) 0.015, +5351
Mn3C (R-3c) 0.019, +5355
SiPt (Pnma) -0.648, +5380
Mn23C6 (Fm-3m) -0.064, +5391
MnSiPt (Pnma) -0.601, +5426
Mn4C (Pm-3m) 0.009, +5483
Mn16SiC4 (C2/m) -0.088, +5660
Mn17Si2C4 (P21/m) -0.124, +5874
Mn (I-43m) 0.000, +6024
Mn (P4132) 0.033, +6057
Mn (Fm-3m) 0.045, +6069
Na2Si2Pt (Immm) -0.326, +6164
Na2Si2Pt (P4/mbm) -0.311, +6179
Mn5SiC (Cmcm) -0.169, +6205
Na13Si4 (Pbam) 0.058, +6205
Si4Pt3 (R-3m) -0.486, +6285
Mn3SiC (Cmcm) -0.193, +6322
Mn3SiC (I4/mcm) -0.152, +6362
Si3Pt2 (Pnma) -0.501, +6567

## The polymorphs against temperature

A polymorph is one ordered structure, or one framework with all its orderings, and states of nearly the same structure count as one. Its free energy is its static energy, with the free energy of its own orderings if it has any, plus harmonic vibrations, which for a framework are interpolated between those of up to three orderings. The symmetry copies of a framework's lowest ordering don't count as entropy in it, though some may remain where its symmetry wasn't found. Polymorphs don't mix: at each temperature the crystal takes the one of lowest free energy. The harmonic estimate flatters floppy frameworks, above all when hot, and knows nothing of melting. Orderings are worked out for only a few frameworks at most, so any other polymorph has no entropy of mixing, and its free energy is an upper bound.

The polymorphs in order of free energy at 300 K, with the space group (at a tolerance of its own, so it can differ from the other tables') and the volume in Å³/atom of the lowest state, and the energy in meV per atom above the products: static, and then the free energy at 100, 300, 600 and 900 K:
F1, P1, 13.58: +33.6; +33.0, +39.5, +61.9, +90.7 (orderings of one framework)
F3, P1, 14.12: +37.5; +36.6, +42.2, +62.6, +89.0 (orderings of one framework)
F2, P1, 13.88: +36.3; +35.8, +42.5, +63.7, +89.7 (orderings of one framework)
S87, P1, 14.03: +38.9; +37.7, +43.4, +64.1, +90.9
S101, P1, 14.70: +39.4; +37.9, +43.6, +64.1, +90.7
S82, P1, 13.95: +38.8; +37.6, +43.6, +64.7, +91.8
S80, P1, 14.05: +38.8; +37.7, +43.7, +64.8, +92.0
S72, P1, 14.53: +38.5; +37.5, +43.8, +65.3, +93.0
S89, P1, 13.95: +38.9; +37.8, +43.9, +65.2, +92.5
S74, P1, 14.47: +38.5; +37.6, +44.1, +66.0, +94.0
S106, P1, 14.24: +39.6; +38.4, +44.3, +65.3, +92.4
S167, P1, 14.22: +40.8; +39.2, +44.4, +64.1, +90.0
S202, P1, 15.00: +41.2; +39.4, +44.4, +63.8, +89.3
S107, P1, 14.30: +39.6; +38.5, +44.4, +65.2, +91.5
S118, P1, 14.62: +39.9; +38.7, +44.5, +65.2, +91.2
S216, P1, 14.93: +41.5; +39.8, +44.8, +64.3, +89.9
S230, P1, 14.50: +41.6; +39.9, +44.8, +64.2, +89.8
S100, P1, 14.39: +39.3; +38.5, +44.8, +66.5, +94.4
S179, P1, 14.94: +40.9; +39.5, +44.9, +65.1, +91.5
S200, P1, 14.23: +41.1; +39.7, +45.1, +65.2, +91.4 (its lowest state is S195)
S163, P1, 14.22: +40.8; +39.9, +46.2, +67.9, +95.7
S446, P1, 14.24: +43.9; +41.9, +46.4, +65.3, +90.3
S396, P1, 14.15: +43.3; +41.6, +46.5, +65.8, +91.4
S362, P1, 14.88: +43.0; +41.5, +46.8, +66.8, +92.9
S231, P1, 14.32: +41.6; +40.6, +46.9, +68.3, +96.0
S518, P1, 14.48: +44.8; +43.9, +49.7, +70.6, +97.8
S1615, P1, 15.43: +54.8; +51.8, +54.7, +70.9, +93.2 (soft modes, so its free energy is rough)

Would Na4MnSiPt2Pb4CSeF36 split into other compounds? At each temperature in K, its lowest polymorph, that polymorph's free energy in meV per atom above the products', so that it splits where this is positive, and the reaction:
600: F1, +61.9; 2 Na4MnSiPt2Pb4CSeF36 → 2 NaMnF4 + 3 Na2PtF6 + PtPbF6 + 7 PbF2 + 2 SiF4 (gas) + 2 CF4 (gas) + SeF4 (gas) + SeF6 (gas)
750: F3, +76.0; 2 Na4MnSiPt2Pb4CSeF36 → 2 NaMnF4 + 3 Na2PtF6 + PtPbF6 + 7 PbF2 + 2 SiF4 (gas) + 2 CF4 (gas) + SeF4 (gas) + SeF6 (gas)
900: F3, +89.0; 2 Na4MnSiPt2Pb4CSeF36 → 2 NaMnF4 + 3 Na2PtF6 + PtPbF6 + 7 PbF2 + 2 SiF4 (gas) + 2 CF4 (gas) + SeF4 (gas) + SeF6 (gas)

The products are the lowest mixture of the competing phases at each temperature, as ordered harmonic solids or ideal gases at 1 bar. There are no liquids, so a temperature at which a gas appears is rough. They form no solid solutions, which flatters a hot crystal. Nothing here says how fast it would split. Among the products at 0 K, PbSeF6 and SeF6 came from a known structure with an element swapped. At 300 K, the form of SeF4 that is used had over 1% of imaginary modes in a small supercell, so the products' free energy is rough.

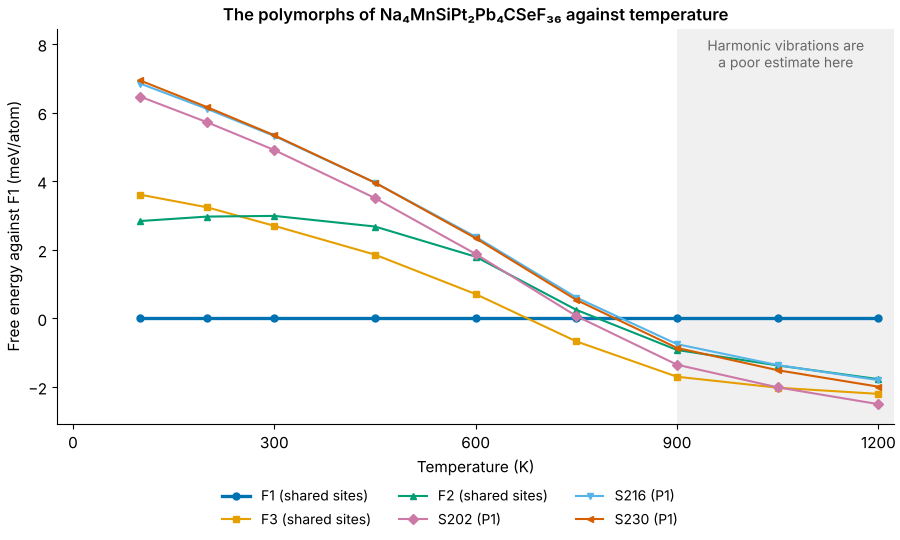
The free energies of the 6 polymorphs that come nearest to the lowest at some temperature up to 900 K, each with harmonic vibrations and any orderings of its own. The lowest is F1 from 100 to 600 K and F3 from 750 to 900 K. The next is F3 at 300 K, 2.7 meV/atom higher, and S202 at 900 K, 0.3 meV/atom higher.

